# Powder patterns and thermal motion: TiMn2Se4O2, polymorph S18

DFT here is VASP in r²SCAN+rVV10.

The nominal charges in TiMn2Se4O2 are Ti +4, Mn +4, Se -2 and O -2.

The phonons here are calculated in the learned interatomic potential that was used for the structure search.

A powder pattern is how a laboratory would recognise the phase. The lines' places follow from the cell by Bragg's law, λ = 2d sin θ, and their strengths from the structure factor F = Σ f·exp(−2π² g·U·g)·exp(2πi g·r), summed over the atoms. Here g is the reciprocal vector of length 1/d, r an atom's place, U its tensor of mean square displacements, and f its scattering strength. For X-rays f starts at the atomic number and falls with sin θ/λ, and for neutrons it's a fixed length, which doesn't grow with the atomic number. Both come from standard tables for neutral, natural atoms. The wavelength is set to λ = 1.5406 Å (copper Kα₁) throughout.

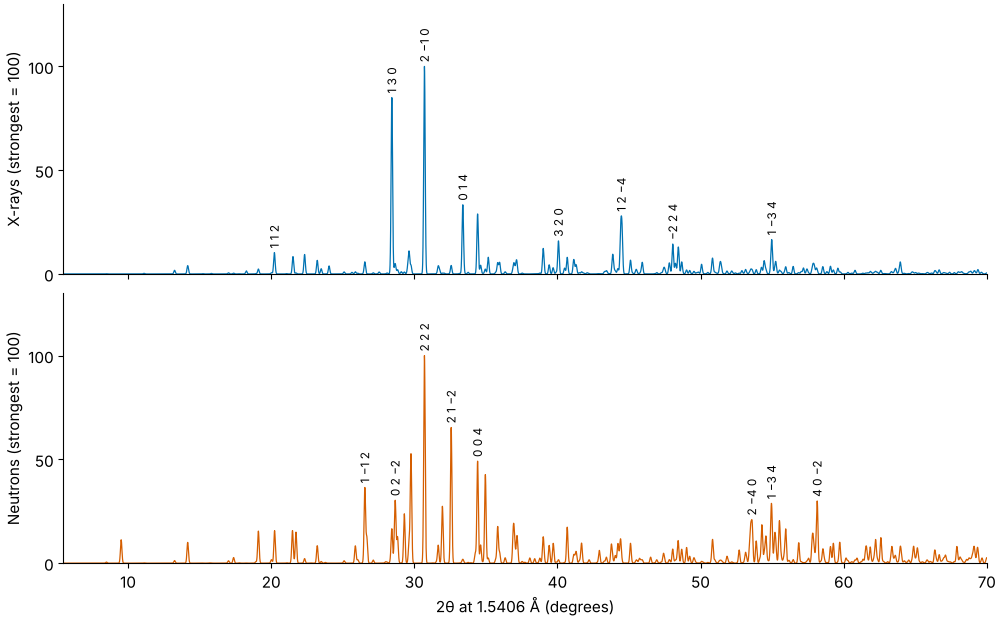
The calculated powder pattern of S18, for X-rays (top) and neutrons (bottom). Lines are given a full width of 0.12°, and some strong peaks are labelled, in the conventional cell of S18, by the reflection that adds the most at their top.

## Polymorph S18

DFT's static cell, in P-1, has a = 6.904, b = 9.848 and c = 10.693 Å, with α = 76.3°, β = 86.0° and γ = 74.8°. The thermal strain comes from the learned potential's phonons in twelve strained cells. To first order it is the elastic compliance times Σ E·γ/V, where E is a mode's energy with its zero-point part, γ its Grüneisen tensor and V the volume. At 300 K that gives 0.48%, 0.94% and 0.68% along a, b and c. The cell then has a = 6.937, b = 9.942 and c = 10.767 Å, with α = 75.3°, β = 85.5° and γ = 74.3°, which is 1.4% larger in volume. The fractional coordinates are left as DFT's.

### Thermal motion

An atom of mass m has U = Σ E·e·e*/(m·ω²), averaged over the mesh's wave vectors and summed over the branches, where E is a mode's energy with its zero-point part and e the atom's part of its eigenvector. These come from the learned potential's harmonic phonons, on a mesh of 10×8×6. A finite mesh misses a little of the longest waves' motion. At 300 K the distinct sites have the following, in Å², with B = 8π²U for the mean.

| Element and Wyckoff letter | x | y | z | Least U | Middle | Greatest | Mean U | B |
| --- | --- | --- | --- | --- | --- | --- | --- | --- |
| O i | 0.5013 | 0.6234 | 0.0104 | 0.0074 | 0.0090 | 0.0176 | 0.0113 | 0.89 |
| O i | 0.4868 | 0.3795 | 0.4920 | 0.0069 | 0.0087 | 0.0203 | 0.0120 | 0.94 |
| O i | 0.6653 | 0.4190 | 0.2276 | 0.0073 | 0.0080 | 0.0182 | 0.0112 | 0.88 |
| O i | 0.3274 | 0.5710 | 0.2692 | 0.0070 | 0.0085 | 0.0149 | 0.0101 | 0.80 |
| Ti i | 0.4358 | 0.4733 | 0.1325 | 0.0066 | 0.0079 | 0.0110 | 0.0085 | 0.67 |
| Ti i | 0.5623 | 0.5216 | 0.3655 | 0.0063 | 0.0082 | 0.0109 | 0.0084 | 0.67 |
| Mn i | 0.6139 | 0.7943 | 0.0124 | 0.0110 | 0.0111 | 0.0226 | 0.0149 | 1.18 |
| Mn i | 0.0368 | 0.6351 | 0.3201 | 0.0083 | 0.0182 | 0.0316 | 0.0194 | 1.53 |
| Mn i | 0.9523 | 0.3106 | 0.2208 | 0.0095 | 0.0127 | 0.0206 | 0.0143 | 1.13 |
| Mn i | 0.3866 | 0.2052 | 0.4871 | 0.0101 | 0.0128 | 0.0272 | 0.0167 | 1.32 |
| Se i | 0.0296 | 0.6014 | 0.0319 | 0.0124 | 0.0136 | 0.0206 | 0.0155 | 1.23 |
| Se i | 0.7537 | 0.0287 | 0.9657 | 0.0121 | 0.0156 | 0.0188 | 0.0155 | 1.22 |
| Se i | 0.6746 | 0.7619 | 0.2610 | 0.0087 | 0.0106 | 0.0128 | 0.0107 | 0.84 |
| Se i | 0.3288 | 0.2282 | 0.2347 | 0.0100 | 0.0124 | 0.0146 | 0.0123 | 0.97 |
| Se i | 0.8284 | 0.0725 | 0.2476 | 0.0112 | 0.0121 | 0.0258 | 0.0164 | 1.29 |
| Se i | 0.1605 | 0.9035 | 0.2536 | 0.0113 | 0.0123 | 0.0271 | 0.0169 | 1.33 |
| Se i | 0.9628 | 0.3843 | 0.4310 | 0.0097 | 0.0146 | 0.0237 | 0.0160 | 1.26 |
| Se i | 0.7525 | 0.0249 | 0.4701 | 0.0119 | 0.0154 | 0.0157 | 0.0143 | 1.13 |

| T (K) | Mean U of O | Mean U of Ti | Mean U of Mn | Mean U of Se |
| --- | --- | --- | --- | --- |
| 0 | 0.0036 | 0.0019 | 0.0028 | 0.0022 |
| 100 | 0.0052 | 0.0034 | 0.0060 | 0.0053 |
| 200 | 0.0080 | 0.0059 | 0.0111 | 0.0099 |
| 300 | 0.0111 | 0.0085 | 0.0163 | 0.0147 |
| 400 | 0.0144 | 0.0111 | 0.0216 | 0.0195 |
| 600 | 0.0211 | 0.0165 | 0.0323 | 0.0292 |
| 900 | 0.0314 | 0.0247 | 0.0483 | 0.0437 |

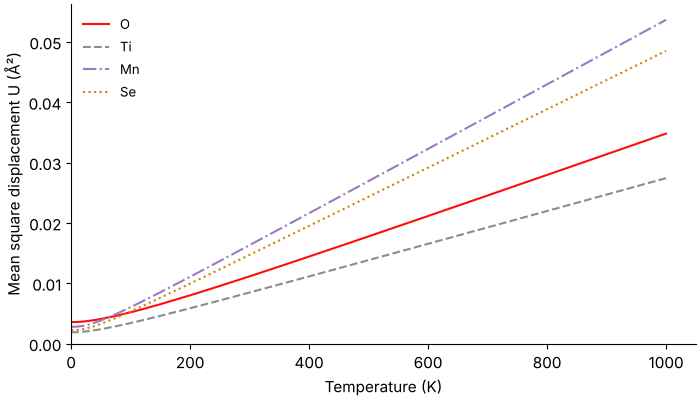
The harmonic mean square displacement along one direction in S18, averaged over directions and over each element's atoms. What remains at 0 K is zero-point motion.

### The strongest X-ray line, worked through

For 2 −1 0, d = 2.9091 Å, so 2θ = 30.71° and sin θ/λ = 0.1719 per Å. Each element's sum is over its atoms in the calculated cell of 36, and holds their phases and thermal factors.

| Element | f (electrons) | Sum, real part | Imaginary part |
| --- | --- | --- | --- |
| O | 6.10 | 0.384 | 0.000 |
| Ti | 16.92 | −3.133 | 0.000 |
| Mn | 19.98 | −6.880 | 0.000 |
| Se | 28.17 | −14.307 | 0.000 |

Adding f times each sum gives |F| = 591.2 electrons. The line's strength is |F|² times the number of equivalent reflections, 2, times the Lorentz and polarisation factor (1 + cos²2θ)/(sin²θ·cos θ) = 25.7. Neutrons have the same form without the factor 1 + cos²2θ.

### Lines

From 2θ = 3.1° to 70°, 232 distinct reflections reach 1% of the strongest for X-rays or for neutrons. These are the 150 strongest. Reflections that overlap are listed apart.

| h k l | d (Å) | 2θ (°) | Equivalents | X-ray F (electrons) | X-ray strength (strongest = 100) | Neutron F (fm) | Neutron strength (strongest = 100) |
| --- | --- | --- | --- | --- | --- | --- | --- |
| 0 1 0 | 9.2833 | 9.52 | 2 | 0.2 | 0.0 | 17.3 | 14.4 |
| 1 1 0 | 6.2472 | 14.17 | 2 | 54.1 | 4.2 | 23.9 | 12.5 |
| 0 1 2 | 5.0999 | 17.37 | 2 | 20.7 | 0.4 | 15.3 | 3.4 |
| 0 2 0 | 4.6416 | 19.11 | 2 | 57.6 | 2.6 | 40.2 | 19.7 |
| 1 1 2 | 4.3895 | 20.21 | 2 | 99.8 | 6.9 | 0.8 | 0.0 |
| 1 2 0 | 4.3844 | 20.24 | 2 | 81.4 | 4.6 | 42.9 | 20.0 |
| 0 1 −2 | 4.1332 | 21.48 | 2 | 4.5 | 0.0 | 42.2 | 17.3 |
| 1 0 2 | 4.1255 | 21.52 | 2 | 122.2 | 9.1 | 19.5 | 3.7 |
| 1 0 −2 | 4.0863 | 21.73 | 2 | 29.8 | 0.5 | 44.9 | 19.1 |
| 0 2 2 | 3.9773 | 22.33 | 2 | 134.6 | 10.2 | 17.6 | 2.8 |
| 1 2 2 | 3.8277 | 23.22 | 2 | 117.2 | 7.1 | 35.9 | 10.7 |
| −1 1 2 | 3.7834 | 23.49 | 2 | 73.4 | 2.7 | 11.1 | 1.0 |
| 1 1 −2 | 3.6981 | 24.05 | 2 | 93.2 | 4.2 | 1.7 | 0.0 |
| 2 1 0 | 3.4400 | 25.88 | 2 | 52.0 | 1.1 | 39.5 | 10.6 |
| 1 −1 2 | 3.3555 | 26.54 | 2 | 127.1 | 6.3 | 84.6 | 46.1 |
| 2 0 0 | 3.3384 | 26.68 | 2 | 11.7 | 0.1 | 49.3 | 15.5 |
| 1 3 0 | 3.1369 | 28.43 | 2 | 522.0 | 91.9 | 60.2 | 20.5 |
| −1 2 2 | 3.1153 | 28.63 | 2 | 90.4 | 2.7 | 54.3 | 16.4 |
| 0 2 −2 | 3.1100 | 28.68 | 2 | 100.9 | 3.4 | 69.2 | 26.6 |
| 0 3 0 | 3.0944 | 28.83 | 2 | 70.4 | 1.6 | 53.0 | 15.5 |
| 1 3 2 | 3.0455 | 29.30 | 2 | 56.6 | 1.0 | 75.5 | 30.4 |
| 1 2 −2 | 3.0211 | 29.54 | 2 | 93.9 | 2.7 | 3.6 | 0.1 |
| 2 1 2 | 3.0121 | 29.63 | 2 | 189.1 | 11.0 | 48.4 | 12.3 |
| 0 3 2 | 2.9990 | 29.77 | 2 | 112.3 | 3.9 | 112.9 | 66.0 |
| 2 2 2 | 2.9092 | 30.71 | 2 | 170.9 | 8.4 | 143.1 | 100.0 |
| 2 −1 0 | 2.9091 | 30.71 | 2 | 591.2 | 100.0 | 75.4 | 27.7 |
| 2 0 2 | 2.8229 | 31.67 | 2 | 120.7 | 3.9 | 48.9 | 11.0 |
| 2 0 −2 | 2.7978 | 31.96 | 2 | 39.5 | 0.4 | 87.9 | 35.0 |
| 2 1 −2 | 2.7465 | 32.58 | 2 | 132.1 | 4.4 | 138.1 | 83.5 |
| 0 1 4 | 2.6815 | 33.39 | 2 | 385.8 | 35.5 | 20.1 | 1.7 |
| −2 1 2 | 2.6159 | 34.25 | 2 | 1.1 | 0.0 | 34.4 | 4.7 |
| 0 0 4 | 2.6033 | 34.42 | 2 | 374.3 | 31.3 | 126.0 | 62.7 |
| 2 3 2 | 2.5880 | 34.63 | 2 | 143.8 | 4.6 | 53.6 | 11.2 |
| 1 1 4 | 2.5653 | 34.95 | 2 | 71.2 | 1.1 | 40.2 | 6.2 |
| 1 −3 0 | 2.5641 | 34.97 | 2 | 82.7 | 1.5 | 112.5 | 48.6 |
| 0 2 4 | 2.5500 | 35.17 | 2 | 202.1 | 8.7 | 28.7 | 3.1 |
| −1 3 2 | 2.5045 | 35.83 | 2 | 167.1 | 5.7 | 77.7 | 22.2 |
| 2 2 −2 | 2.4953 | 35.96 | 2 | 170.9 | 5.9 | 41.5 | 6.3 |
| 2 −1 2 | 2.4696 | 36.35 | 2 | 75.1 | 1.1 | 30.3 | 3.3 |
| 1 0 4 | 2.4336 | 36.91 | 2 | 46.8 | 0.4 | 58.2 | 11.8 |
| 1 3 −2 | 2.4310 | 36.95 | 2 | 150.4 | 4.3 | 57.9 | 11.6 |
| 2 −2 0 | 2.4268 | 37.01 | 2 | 105.4 | 2.1 | 53.3 | 9.8 |
| −1 1 4 | 2.4179 | 37.15 | 2 | 130.0 | 3.2 | 51.3 | 9.0 |
| 0 3 −2 | 2.4150 | 37.20 | 2 | 37.2 | 0.3 | 51.2 | 9.0 |
| 0 1 −4 | 2.3620 | 38.07 | 2 | 1.8 | 0.0 | 31.1 | 3.2 |
| 0 4 2 | 2.3417 | 38.41 | 2 | 11.7 | 0.0 | 29.1 | 2.7 |
| 0 4 0 | 2.3208 | 38.77 | 2 | 52.0 | 0.5 | 31.1 | 3.1 |
| 1 3 4 | 2.3077 | 39.00 | 2 | 254.1 | 11.0 | 59.8 | 11.3 |
| 3 1 0 | 2.3048 | 39.05 | 2 | 129.1 | 2.8 | 36.8 | 4.3 |
| 0 3 4 | 2.2838 | 39.42 | 2 | 166.3 | 4.6 | 58.1 | 10.4 |
| 1 1 −4 | 2.2680 | 39.71 | 2 | 101.1 | 1.7 | 61.5 | 11.5 |
| 3 2 0 | 2.2483 | 40.07 | 2 | 327.9 | 17.2 | 24.7 | 1.8 |
| 3 0 0 | 2.2256 | 40.50 | 2 | 139.2 | 3.0 | 11.8 | 0.4 |
| 2 4 2 | 2.2159 | 40.68 | 2 | 235.0 | 8.5 | 86.7 | 21.9 |
| 2 4 0 | 2.1922 | 41.14 | 2 | 212.3 | 6.8 | 40.1 | 4.6 |
| 2 1 4 | 2.1837 | 41.31 | 2 | 172.2 | 4.4 | 47.3 | 6.3 |
| 3 1 2 | 2.1647 | 41.69 | 2 | 86.4 | 1.1 | 62.9 | 11.0 |
| 2 −2 2 | 2.1052 | 42.93 | 2 | 33.7 | 0.2 | 54.3 | 7.8 |
| 3 3 0 | 2.0824 | 43.42 | 2 | 21.9 | 0.1 | 32.3 | 2.7 |
| 0 2 −4 | 2.0666 | 43.77 | 2 | 6.3 | 0.0 | 66.3 | 11.3 |
| 2 0 4 | 2.0628 | 43.85 | 2 | 259.0 | 8.8 | 28.8 | 2.1 |
| 3 3 2 | 2.0600 | 43.92 | 2 | 149.3 | 2.9 | 8.8 | 0.2 |
| 3 1 −2 | 2.0546 | 44.04 | 2 | 110.6 | 1.6 | 38.5 | 3.8 |
| 3 −1 0 | 2.0466 | 44.22 | 2 | 144.3 | 2.7 | 60.2 | 9.1 |
| 1 4 4 | 2.0391 | 44.39 | 2 | 164.5 | 3.4 | 1.6 | 0.0 |
| −1 3 4 | 2.0390 | 44.39 | 2 | 29.2 | 0.1 | 43.9 | 4.8 |
| 1 2 −4 | 2.0375 | 44.43 | 2 | 389.8 | 19.3 | 57.5 | 8.2 |
| 1 −4 0 | 2.0339 | 44.51 | 2 | 412.3 | 21.5 | 17.1 | 0.7 |
| −2 1 4 | 2.0085 | 45.10 | 2 | 241.1 | 7.1 | 70.6 | 12.1 |
| 1 5 2 | 1.9743 | 45.93 | 2 | 199.5 | 4.7 | 28.1 | 1.9 |
| 0 4 −2 | 1.9510 | 46.51 | 2 | 23.4 | 0.1 | 40.0 | 3.7 |
| 1 −2 4 | 1.9164 | 47.40 | 2 | 121.4 | 1.6 | 46.9 | 4.9 |
| 0 5 2 | 1.9009 | 47.81 | 2 | 216.1 | 5.0 | 28.6 | 1.8 |
| −2 2 4 | 1.8917 | 48.06 | 2 | 381.7 | 15.5 | 57.2 | 7.1 |
| 3 4 2 | 1.8844 | 48.25 | 2 | 195.1 | 4.0 | 21.4 | 1.0 |
| 2 −1 4 | 1.8780 | 48.43 | 2 | 291.2 | 8.9 | 76.1 | 12.5 |
| 3 −1 2 | 1.8766 | 48.47 | 2 | 243.4 | 6.2 | 25.0 | 1.3 |
| 2 4 −2 | 1.8690 | 48.68 | 2 | 235.7 | 5.7 | 62.5 | 8.3 |
| 0 5 0 | 1.8567 | 49.02 | 2 | 142.7 | 2.1 | 67.6 | 9.7 |
| 2 2 −4 | 1.8490 | 49.24 | 2 | 134.5 | 1.8 | 44.9 | 4.2 |
| 3 2 4 | 1.8203 | 50.07 | 2 | 223.5 | 4.8 | 22.6 | 1.0 |
| 2 −3 2 | 1.7945 | 50.84 | 2 | 107.1 | 1.1 | 50.1 | 5.0 |
| 1 3 −4 | 1.7944 | 50.84 | 2 | 244.2 | 5.6 | 62.5 | 7.7 |
| 1 5 4 | 1.7777 | 51.36 | 2 | 219.0 | 4.4 | 18.6 | 0.7 |
| −3 2 2 | 1.7753 | 51.43 | 2 | 200.8 | 3.7 | 20.8 | 0.8 |
| 1 2 6 | 1.7621 | 51.84 | 2 | 129.6 | 1.5 | 46.0 | 4.1 |
| 0 0 6 | 1.7355 | 52.70 | 2 | 69.6 | 0.4 | 65.7 | 8.1 |
| 0 5 4 | 1.7221 | 53.14 | 2 | 157.3 | 2.1 | 49.8 | 4.6 |
| −2 4 2 | 1.7136 | 53.43 | 2 | 55.5 | 0.3 | 66.9 | 8.2 |
| 1 3 6 | 1.7111 | 53.51 | 2 | 146.1 | 1.8 | 100.5 | 18.4 |
| 2 −4 0 | 1.7082 | 53.61 | 2 | 145.0 | 1.7 | 109.6 | 21.9 |
| −1 1 6 | 1.7000 | 53.89 | 2 | 74.2 | 0.5 | 52.8 | 5.0 |
| 0 3 6 | 1.7000 | 53.89 | 2 | 125.2 | 1.3 | 69.1 | 8.6 |
| 3 4 4 | 1.6894 | 54.25 | 2 | 198.4 | 3.2 | 11.2 | 0.2 |
| 3 5 2 | 1.6885 | 54.28 | 2 | 63.4 | 0.3 | 114.5 | 23.4 |
| 4 2 2 | 1.6842 | 54.44 | 2 | 245.5 | 4.8 | 10.4 | 0.2 |
| 1 0 6 | 1.6837 | 54.45 | 2 | 139.9 | 1.6 | 49.8 | 4.4 |
| 3 −2 2 | 1.6806 | 54.56 | 2 | 156.7 | 2.0 | 87.0 | 13.4 |
| 1 −5 0 | 1.6793 | 54.61 | 2 | 26.5 | 0.1 | 40.9 | 3.0 |
| 1 5 −2 | 1.6710 | 54.90 | 2 | 132.2 | 1.4 | 82.1 | 11.8 |
| 1 −3 4 | 1.6695 | 54.96 | 2 | 366.7 | 10.5 | 104.1 | 19.0 |
| −1 2 6 | 1.6687 | 54.98 | 2 | 28.1 | 0.1 | 47.3 | 3.9 |
| 3 1 −4 | 1.6683 | 55.00 | 2 | 317.3 | 7.9 | 63.4 | 7.0 |
| 4 1 2 | 1.6633 | 55.18 | 2 | 145.2 | 1.6 | 92.1 | 14.7 |
| 4 3 0 | 1.6612 | 55.25 | 2 | 272.0 | 5.7 | 75.6 | 9.9 |
| 3 4 −2 | 1.6544 | 55.50 | 2 | 142.2 | 1.5 | 100.1 | 17.3 |
| 1 6 2 | 1.6535 | 55.53 | 2 | 0.9 | 0.0 | 62.3 | 6.7 |
| 4 3 2 | 1.6510 | 55.62 | 2 | 122.8 | 1.1 | 48.0 | 4.0 |
| −3 1 4 | 1.6449 | 55.85 | 2 | 87.1 | 0.6 | 47.7 | 3.9 |
| 2 2 6 | 1.6422 | 55.95 | 2 | 214.0 | 3.4 | 108.0 | 19.8 |
| 0 5 −2 | 1.6282 | 56.47 | 2 | 230.8 | 3.9 | 34.3 | 2.0 |
| 2 6 2 | 1.6180 | 56.86 | 2 | 71.9 | 0.4 | 84.0 | 11.7 |
| 4 1 −2 | 1.6094 | 57.19 | 2 | 204.7 | 3.0 | 13.0 | 0.3 |
| −3 3 2 | 1.6003 | 57.55 | 2 | 77.8 | 0.4 | 42.0 | 2.9 |
| 4 0 2 | 1.5941 | 57.79 | 2 | 164.4 | 1.9 | 79.6 | 10.2 |
| 0 6 2 | 1.5924 | 57.86 | 2 | 227.7 | 3.6 | 84.8 | 11.6 |
| −1 3 6 | 1.5903 | 57.94 | 2 | 232.5 | 3.8 | 58.6 | 5.5 |
| 4 2 −2 | 1.5866 | 58.09 | 2 | 162.5 | 1.8 | 47.2 | 3.6 |
| 4 0 −2 | 1.5850 | 58.16 | 2 | 111.7 | 0.9 | 143.8 | 33.1 |
| 1 −1 6 | 1.5755 | 58.54 | 2 | 97.4 | 0.6 | 67.5 | 7.2 |
| −3 2 4 | 1.5626 | 59.07 | 2 | 195.1 | 2.5 | 64.2 | 6.4 |
| −2 4 4 | 1.5576 | 59.28 | 2 | 173.7 | 2.0 | 87.0 | 11.7 |
| 2 4 6 | 1.5502 | 59.59 | 2 | 212.9 | 3.0 | 15.0 | 0.3 |
| 0 6 0 | 1.5472 | 59.72 | 2 | 93.6 | 0.6 | 86.4 | 11.5 |
| −2 1 6 | 1.5368 | 60.16 | 2 | 20.2 | 0.0 | 45.1 | 3.1 |
| −4 1 2 | 1.5192 | 60.93 | 2 | 1.3 | 0.0 | 44.4 | 2.9 |
| 4 2 4 | 1.5061 | 61.52 | 2 | 60.0 | 0.2 | 59.2 | 5.1 |
| 3 3 −4 | 1.5044 | 61.60 | 2 | 49.3 | 0.1 | 72.7 | 7.8 |
| 4 3 4 | 1.4988 | 61.85 | 2 | 141.2 | 1.2 | 78.8 | 9.1 |
| 2 1 −6 | 1.4907 | 62.23 | 2 | 135.8 | 1.1 | 94.3 | 12.8 |
| 3 5 −2 | 1.4832 | 62.58 | 2 | 136.5 | 1.1 | 57.8 | 4.8 |
| −1 4 6 | 1.4826 | 62.60 | 2 | 100.4 | 0.6 | 88.0 | 11.1 |
| 3 2 6 | 1.4673 | 63.33 | 2 | 111.1 | 0.7 | 52.5 | 3.9 |
| 4 5 2 | 1.4662 | 63.38 | 2 | 83.9 | 0.4 | 72.4 | 7.4 |
| 4 −2 0 | 1.4546 | 63.95 | 2 | 301.1 | 5.1 | 75.4 | 7.9 |
| 2 5 6 | 1.4531 | 64.03 | 2 | 100.6 | 0.6 | 53.6 | 4.0 |
| 3 1 6 | 1.4359 | 64.89 | 2 | 46.4 | 0.1 | 83.3 | 9.4 |
| 3 −4 0 | 1.4307 | 65.15 | 2 | 21.6 | 0.0 | 81.3 | 8.9 |
| 2 6 −2 | 1.4075 | 66.36 | 2 | 169.1 | 1.5 | 75.9 | 7.6 |
| 4 1 −4 | 1.4016 | 66.68 | 2 | 189.7 | 1.8 | 59.7 | 4.7 |
| 0 6 −2 | 1.3936 | 67.11 | 2 | 39.6 | 0.1 | 55.9 | 4.1 |
| 1 3 −6 | 1.3792 | 67.91 | 2 | 35.9 | 0.1 | 88.7 | 10.0 |
| 3 0 6 | 1.3752 | 68.13 | 2 | 112.7 | 0.6 | 52.3 | 3.5 |
| 2 7 0 | 1.3602 | 68.99 | 2 | 61.8 | 0.2 | 55.2 | 3.8 |
| 3 5 6 | 1.3583 | 69.10 | 2 | 149.1 | 1.1 | 76.0 | 7.2 |
| 5 3 2 | 1.3571 | 69.17 | 2 | 147.3 | 1.0 | 56.0 | 3.9 |
| 2 7 4 | 1.3543 | 69.33 | 2 | 59.4 | 0.2 | 66.7 | 5.5 |
| 2 5 −4 | 1.3534 | 69.38 | 2 | 191.5 | 1.7 | 58.3 | 4.2 |
| 2 −5 2 | 1.3485 | 69.67 | 2 | 74.5 | 0.3 | 47.5 | 2.8 |
| 2 6 6 | 1.3432 | 69.99 | 2 | 103.5 | 0.5 | 52.2 | 3.3 |

## Limits

As a test, six supercells were drawn from the harmonic phonons' own distribution of displacements, with zero-point motion. This is the rms force that the harmonic constants miss in them, as a share of the whole, at the first of 100, 300 and 600 K where it passes 40%. The test's supercell is smaller than the phonons', and has harmonic constants of its own. A large share need not shift an element's mean frequency much.

| T (K) | All atoms of S18 | O | Ti | Mn | Se |
| --- | --- | --- | --- | --- | --- |
| 600 | 44% | 37% | 41% | 56% | 48% |

Texture, absorption, anomalous scattering and diffuse scattering are left out. The neutron pattern is the nuclei's alone, with no magnetic lines. In S18 44% of the rms force at 600 K isn't harmonic, so its values at that temperature and above are rough. No separate long-range electric term is added to the phonons, so the splitting of longitudinal from transverse optical modes is missing at Γ and rough near it. Fluorescence from Mn would raise the background at this wavelength (copper Kα₁).
